# Powder patterns and thermal motion: CeTm3Ga2, polymorph F1

DFT here is VASP in r²SCAN+rVV10.

CeTm3Ga2 is treated as an alloy, with no charges.

The phonons here are calculated in the learned interatomic potential that was used for the structure search.

A powder pattern is how a laboratory would recognise the phase. The lines' places follow from the cell by Bragg's law, λ = 2d sin θ, and their strengths from the structure factor F = Σ f·exp(−2π² g·U·g)·exp(2πi g·r), summed over the atoms. Here g is the reciprocal vector of length 1/d, r an atom's place, U its tensor of mean square displacements, and f its scattering strength. For X-rays f starts at the atomic number and falls with sin θ/λ, and for neutrons it's a fixed length, which doesn't grow with the atomic number. Both come from standard tables for neutral, natural atoms. The wavelength is set to λ = 1.5406 Å (copper Kα₁) throughout.

Polymorph F1 is an ensemble of orderings. Patterns were simulated for ordering F1-1 (P2_1/m, 24 atoms) and ordering F1-50 (P1, 48 atoms), which stand for 64% and 35% of its weight at 300 K, each for itself and for any uncalculated orderings that are assigned to it. The drawn pattern is their sum with those weights. Each is a periodic ordering, so disorder within a crystal isn't included.

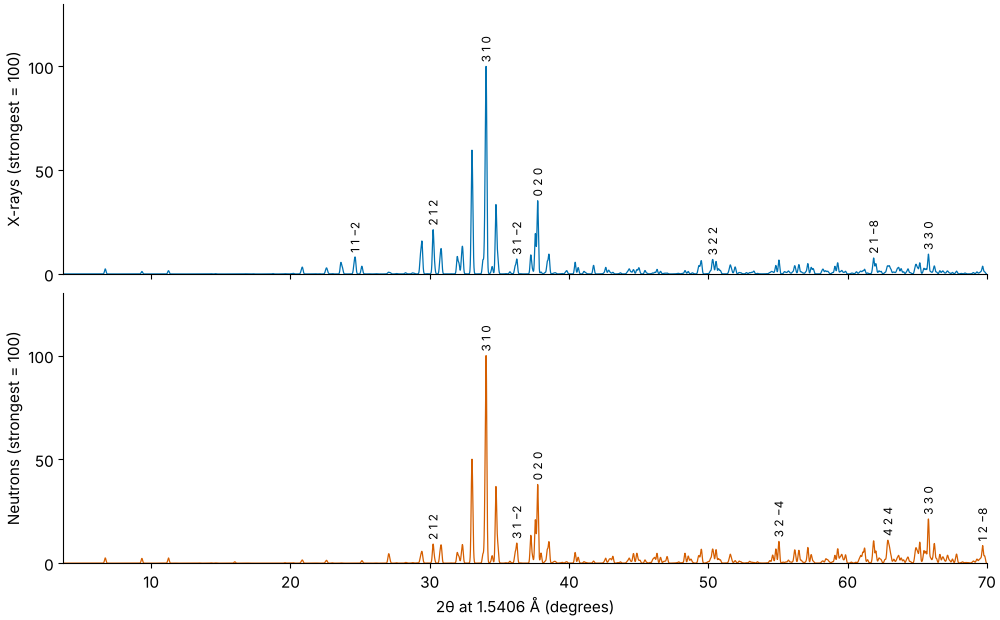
The calculated powder pattern of ordering F1-1 and ordering F1-50, added by their weights as separate crystallites, for X-rays (top) and neutrons (bottom). Lines are given a full width of 0.12°, and some strong peaks are labelled, in the conventional cell of ordering F1-1, by the reflection that adds the most at their top.

## Ordering F1-1

DFT's static cell, in P2_1/m, has a = 9.453, b = 4.738 and c = 13.110 Å, with α = 90.0°, β = 92.8° and γ = 90.0°. The thermal strain comes from the learned potential's phonons in twelve strained cells. To first order it is the elastic compliance times Σ E·γ/V, where E is a mode's energy with its zero-point part, γ its Grüneisen tensor and V the volume. At 300 K that gives 0.24%, 0.50% and 0.63% along a, b and c. The cell then has a = 9.476, b = 4.762 and c = 13.193 Å, with α = 90.0°, β = 92.6° and γ = 90.0°, which is 1.4% larger in volume. The fractional coordinates are left as DFT's.

### Thermal motion

An atom of mass m has U = Σ E·e·e*/(m·ω²), averaged over the mesh's wave vectors and summed over the branches, where E is a mode's energy with its zero-point part and e the atom's part of its eigenvector. These come from the learned potential's harmonic phonons, on a mesh of 16×8×6. A finite mesh misses a little of the longest waves' motion. At 300 K the distinct sites have the following, in Å², with B = 8π²U for the mean.

| Element and Wyckoff letter | x | y | z | Least U | Middle | Greatest | Mean U | B |
| --- | --- | --- | --- | --- | --- | --- | --- | --- |
| Ga e | 0.8938 | 0.7500 | 0.1100 | 0.0088 | 0.0107 | 0.0168 | 0.0121 | 0.96 |
| Ga e | 0.6034 | 0.7500 | 0.3572 | 0.0097 | 0.0104 | 0.0135 | 0.0112 | 0.88 |
| Ga e | 0.3525 | 0.2500 | 0.1412 | 0.0085 | 0.0099 | 0.0180 | 0.0121 | 0.96 |
| Ga e | 0.1094 | 0.2500 | 0.4013 | 0.0092 | 0.0104 | 0.0160 | 0.0119 | 0.94 |
| Ce e | 0.3268 | 0.7500 | 0.7833 | 0.0090 | 0.0112 | 0.0138 | 0.0113 | 0.90 |
| Ce e | 0.4377 | 0.2500 | 0.9016 | 0.0122 | 0.0127 | 0.0215 | 0.0155 | 1.22 |
| Tm e | 0.0773 | 0.2500 | 0.6565 | 0.0090 | 0.0092 | 0.0180 | 0.0121 | 0.95 |
| Tm e | 0.2075 | 0.7500 | 0.5225 | 0.0084 | 0.0105 | 0.0107 | 0.0099 | 0.78 |
| Tm e | 0.1858 | 0.7500 | 0.0216 | 0.0072 | 0.0099 | 0.0129 | 0.0100 | 0.79 |
| Tm e | 0.5729 | 0.7500 | 0.5827 | 0.0090 | 0.0100 | 0.0181 | 0.0123 | 0.97 |
| Tm e | 0.7127 | 0.2500 | 0.7262 | 0.0077 | 0.0111 | 0.0120 | 0.0103 | 0.81 |
| Tm e | 0.9439 | 0.7500 | 0.8210 | 0.0086 | 0.0087 | 0.0201 | 0.0124 | 0.98 |

| T (K) | Mean U of Ga | Mean U of Ce | Mean U of Tm |
| --- | --- | --- | --- |
| 0 | 0.0022 | 0.0018 | 0.0014 |
| 100 | 0.0044 | 0.0047 | 0.0039 |
| 200 | 0.0080 | 0.0090 | 0.0075 |
| 300 | 0.0118 | 0.0134 | 0.0112 |
| 400 | 0.0157 | 0.0178 | 0.0148 |
| 600 | 0.0234 | 0.0267 | 0.0222 |
| 900 | 0.0350 | 0.0400 | 0.0333 |

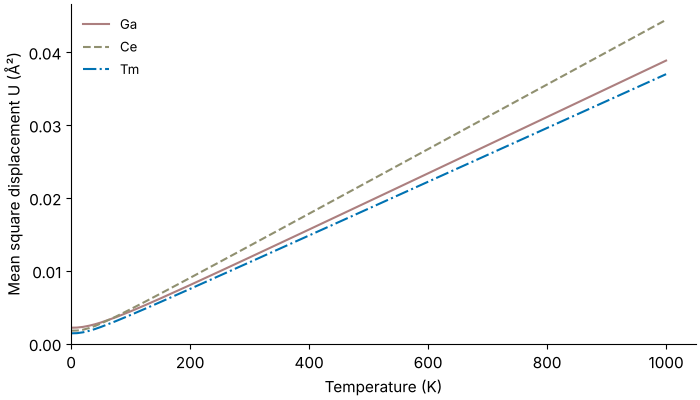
The harmonic mean square displacement along one direction in ordering F1-1, averaged over directions and over each element's atoms. What remains at 0 K is zero-point motion.

### The strongest X-ray line, worked through

For 3 1 0, d = 2.6303 Å, so 2θ = 34.06° and sin θ/λ = 0.1901 per Å. Each element's sum is over its atoms in the calculated cell of 24, and holds their phases and thermal factors.

| Element | f (electrons) | Sum, real part | Imaginary part |
| --- | --- | --- | --- |
| Ga | 25.27 | 5.963 | 0.000 |
| Ce | 46.90 | 2.015 | 0.000 |
| Tm | 58.95 | 9.056 | 0.000 |

Adding f times each sum gives |F| = 779.1 electrons. The line's strength is |F|² times the number of equivalent reflections, 4, times the Lorentz and polarisation factor (1 + cos²2θ)/(sin²θ·cos θ) = 20.6. Neutrons have the same form without the factor 1 + cos²2θ.

### Lines

From 2θ = 3.1° to 70°, 140 distinct reflections reach 1% of the strongest for X-rays or for neutrons. Reflections that overlap are listed apart.

| h k l | d (Å) | 2θ (°) | Equivalents | X-ray F (electrons) | X-ray strength (strongest = 100) | Neutron F (fm) | Neutron strength (strongest = 100) |
| --- | --- | --- | --- | --- | --- | --- | --- |
| 0 0 1 | 13.1791 | 6.70 | 2 | 40.9 | 3.9 | 6.7 | 3.9 |
| 1 0 0 | 9.4661 | 9.34 | 2 | 36.2 | 1.6 | 8.0 | 2.9 |
| 1 0 −1 | 7.8602 | 11.25 | 2 | 58.7 | 2.8 | 11.9 | 4.4 |
| 1 1 0 | 4.2539 | 20.87 | 4 | 105.4 | 5.2 | 11.2 | 2.3 |
| 2 0 −2 | 3.9301 | 22.61 | 2 | 150.0 | 4.4 | 16.5 | 2.1 |
| 2 0 2 | 3.7637 | 23.62 | 2 | 241.5 | 10.5 | 5.1 | 0.2 |
| 1 1 −2 | 3.6078 | 24.66 | 4 | 203.7 | 13.6 | 0.4 | 0.0 |
| 1 1 2 | 3.5410 | 25.13 | 4 | 131.2 | 5.4 | 11.3 | 1.6 |
| 0 0 4 | 3.2948 | 27.04 | 2 | 53.7 | 0.4 | 35.0 | 6.9 |
| 2 1 −1 | 3.2785 | 27.18 | 4 | 61.2 | 1.0 | 4.6 | 0.2 |
| 3 0 1 | 3.0374 | 29.38 | 2 | 108.3 | 1.3 | 19.9 | 1.9 |
| 2 1 −2 | 3.0311 | 29.44 | 4 | 353.6 | 28.2 | 30.1 | 8.6 |
| 1 1 3 | 3.0251 | 29.50 | 4 | 63.3 | 0.9 | 11.3 | 1.2 |
| 2 1 2 | 2.9527 | 30.24 | 4 | 386.0 | 31.7 | 38.3 | 13.3 |
| 3 0 −2 | 2.8979 | 30.83 | 2 | 454.8 | 21.1 | 58.5 | 15.0 |
| 3 0 2 | 2.7966 | 31.98 | 2 | 411.9 | 16.0 | 48.6 | 9.7 |
| 2 0 −4 | 2.7639 | 32.37 | 2 | 478.8 | 21.1 | 59.2 | 14.0 |
| 2 1 −3 | 2.7100 | 33.03 | 4 | 82.2 | 1.2 | 10.4 | 0.8 |
| 0 1 4 | 2.7094 | 33.03 | 4 | 692.0 | 84.3 | 95.2 | 69.8 |
| 2 0 4 | 2.6480 | 33.82 | 2 | 394.7 | 13.0 | 47.7 | 8.4 |
| 1 1 −4 | 2.6311 | 34.05 | 4 | 505.2 | 42.1 | 75.7 | 41.8 |
| 3 1 0 | 2.6303 | 34.06 | 4 | 779.1 | 100.0 | 117.2 | 100.0 |
| 2 1 3 | 2.6266 | 34.11 | 4 | 111.6 | 2.0 | 16.5 | 2.0 |
| 3 1 −1 | 2.5985 | 34.49 | 4 | 204.9 | 6.7 | 30.6 | 6.7 |
| 1 1 4 | 2.5794 | 34.75 | 4 | 574.9 | 52.1 | 90.1 | 56.9 |
| 1 0 −5 | 2.5697 | 34.89 | 2 | 140.9 | 1.6 | 17.4 | 1.0 |
| 3 0 3 | 2.5091 | 35.76 | 2 | 160.3 | 1.9 | 22.1 | 1.6 |
| 3 1 −2 | 2.4755 | 36.26 | 4 | 308.1 | 13.6 | 52.8 | 18.1 |
| 3 1 2 | 2.4115 | 37.26 | 4 | 320.7 | 13.9 | 56.9 | 20.0 |
| 0 2 0 | 2.3809 | 37.75 | 2 | 1031.1 | 69.9 | 156.7 | 74.0 |
| 4 0 0 | 2.3665 | 37.99 | 2 | 133.3 | 1.2 | 44.8 | 6.0 |
| 2 0 −5 | 2.3488 | 38.29 | 2 | 121.3 | 0.9 | 19.5 | 1.1 |
| 3 0 −4 | 2.3327 | 38.56 | 2 | 539.0 | 18.2 | 82.1 | 19.5 |
| 4 0 −2 | 2.2603 | 39.85 | 2 | 196.6 | 2.3 | 16.0 | 0.7 |
| 3 0 4 | 2.2286 | 40.44 | 2 | 445.0 | 11.2 | 61.4 | 10.0 |
| 4 0 2 | 2.1956 | 41.08 | 2 | 198.1 | 2.1 | 19.0 | 0.9 |
| 1 0 −6 | 2.1615 | 41.76 | 2 | 319.1 | 5.3 | 22.4 | 1.3 |
| 4 1 0 | 2.1192 | 42.63 | 4 | 94.7 | 0.9 | 21.7 | 2.3 |
| 1 0 6 | 2.1185 | 42.64 | 2 | 318.0 | 5.1 | 24.9 | 1.5 |
| 2 1 −5 | 2.1065 | 42.90 | 4 | 65.2 | 0.4 | 14.8 | 1.0 |
| 4 1 −1 | 2.1059 | 42.91 | 4 | 100.7 | 1.0 | 19.1 | 1.7 |
| 3 1 −4 | 2.0948 | 43.15 | 4 | 121.5 | 1.4 | 36.4 | 6.3 |
| 3 0 −5 | 2.0699 | 43.70 | 2 | 150.9 | 1.1 | 22.7 | 1.2 |
| 4 1 −2 | 2.0419 | 44.33 | 4 | 171.7 | 2.7 | 22.2 | 2.2 |
| 2 1 5 | 2.0413 | 44.34 | 4 | 131.7 | 1.6 | 21.2 | 2.0 |
| 2 2 −2 | 2.0364 | 44.45 | 4 | 126.4 | 1.5 | 16.1 | 1.2 |
| 2 0 −6 | 2.0281 | 44.64 | 2 | 256.7 | 3.0 | 54.0 | 6.5 |
| 3 1 4 | 2.0185 | 44.87 | 4 | 182.5 | 3.0 | 44.5 | 8.8 |
| 2 2 2 | 2.0121 | 45.02 | 4 | 209.4 | 3.9 | 5.0 | 0.1 |
| 4 1 2 | 1.9939 | 45.45 | 4 | 166.2 | 2.4 | 23.5 | 2.4 |
| 1 1 −6 | 1.9682 | 46.08 | 4 | 4.8 | 0.0 | 19.6 | 1.6 |
| 4 0 −4 | 1.9651 | 46.16 | 2 | 194.5 | 1.6 | 45.8 | 4.4 |
| 2 0 6 | 1.9586 | 46.32 | 2 | 323.7 | 4.4 | 66.3 | 9.2 |
| 4 1 −3 | 1.9400 | 46.79 | 4 | 76.4 | 0.5 | 18.3 | 1.4 |
| 0 2 4 | 1.9298 | 47.05 | 4 | 43.6 | 0.2 | 34.2 | 4.8 |
| 4 0 4 | 1.8818 | 48.33 | 2 | 283.5 | 3.0 | 67.4 | 8.9 |
| 3 2 1 | 1.8738 | 48.55 | 4 | 90.9 | 0.6 | 19.2 | 1.4 |
| 2 1 −6 | 1.8659 | 48.77 | 4 | 39.5 | 0.1 | 28.3 | 3.1 |
| 5 0 −2 | 1.8421 | 49.44 | 2 | 356.8 | 4.6 | 36.0 | 2.4 |
| 3 2 −2 | 1.8396 | 49.51 | 4 | 382.7 | 10.5 | 56.2 | 11.8 |
| 4 1 −4 | 1.8165 | 50.18 | 4 | 27.3 | 0.1 | 22.4 | 1.8 |
| 3 2 2 | 1.8129 | 50.29 | 4 | 351.6 | 8.5 | 46.7 | 8.0 |
| 2 2 −4 | 1.8039 | 50.56 | 4 | 407.5 | 11.3 | 57.1 | 11.8 |
| 4 0 −5 | 1.8023 | 50.61 | 2 | 142.6 | 0.7 | 25.4 | 1.2 |
| 5 0 2 | 1.7980 | 50.74 | 2 | 378.2 | 4.8 | 47.9 | 4.1 |
| 2 2 4 | 1.7705 | 51.58 | 4 | 336.6 | 7.4 | 45.8 | 7.3 |
| 5 0 −3 | 1.7682 | 51.65 | 2 | 192.5 | 1.2 | 20.3 | 0.7 |
| 5 1 0 | 1.7593 | 51.93 | 4 | 279.0 | 5.0 | 22.6 | 1.8 |
| 4 1 4 | 1.7501 | 52.23 | 4 | 91.3 | 0.5 | 18.6 | 1.2 |
| 5 1 1 | 1.7342 | 52.74 | 4 | 135.8 | 1.1 | 9.3 | 0.3 |
| 3 2 3 | 1.7271 | 52.98 | 4 | 138.4 | 1.2 | 21.3 | 1.5 |
| 3 1 −6 | 1.7184 | 53.26 | 4 | 163.5 | 1.6 | 10.3 | 0.4 |
| 5 0 3 | 1.7105 | 53.53 | 2 | 118.1 | 0.4 | 26.2 | 1.1 |
| 5 1 2 | 1.6821 | 54.51 | 4 | 159.2 | 1.5 | 3.6 | 0.0 |
| 4 2 0 | 1.6784 | 54.64 | 4 | 112.9 | 0.7 | 43.4 | 6.0 |
| 2 2 −5 | 1.6721 | 54.86 | 4 | 106.2 | 0.6 | 18.9 | 1.1 |
| 3 2 −4 | 1.6662 | 55.07 | 4 | 466.1 | 12.2 | 79.4 | 19.8 |
| 2 1 −7 | 1.6653 | 55.11 | 4 | 135.7 | 1.0 | 13.8 | 0.6 |
| 3 1 6 | 1.6553 | 55.47 | 4 | 188.5 | 2.0 | 9.4 | 0.3 |
| 4 0 −6 | 1.6479 | 55.74 | 2 | 252.3 | 1.7 | 27.4 | 1.2 |
| 0 0 8 | 1.6474 | 55.76 | 2 | 87.0 | 0.2 | 29.6 | 1.4 |
| 4 2 −2 | 1.6393 | 56.06 | 4 | 171.2 | 1.6 | 15.6 | 0.7 |
| 1 0 −8 | 1.6357 | 56.19 | 2 | 477.8 | 6.1 | 79.8 | 9.7 |
| 3 2 4 | 1.6271 | 56.51 | 4 | 384.0 | 7.8 | 59.4 | 10.6 |
| 4 2 2 | 1.6141 | 57.01 | 4 | 173.4 | 1.6 | 18.4 | 1.0 |
| 1 0 8 | 1.6106 | 57.14 | 2 | 533.5 | 7.3 | 90.0 | 12.0 |
| 5 0 4 | 1.6101 | 57.17 | 2 | 312.8 | 2.5 | 43.4 | 2.8 |
| 1 2 −6 | 1.6004 | 57.54 | 4 | 279.0 | 4.0 | 21.6 | 1.4 |
| 1 2 6 | 1.5827 | 58.25 | 4 | 276.1 | 3.8 | 23.9 | 1.6 |
| 6 0 0 | 1.5777 | 58.45 | 2 | 192.4 | 0.9 | 36.7 | 1.9 |
| 6 0 −1 | 1.5750 | 58.56 | 2 | 168.0 | 0.7 | 30.2 | 1.3 |
| 4 0 6 | 1.5745 | 58.58 | 2 | 270.5 | 1.8 | 33.8 | 1.6 |
| 5 0 −5 | 1.5720 | 58.68 | 2 | 127.1 | 0.4 | 26.5 | 1.0 |
| 3 2 −5 | 1.5621 | 59.09 | 4 | 131.0 | 0.8 | 22.1 | 1.4 |
| 6 0 1 | 1.5581 | 59.26 | 2 | 190.7 | 0.9 | 35.3 | 1.8 |
| 4 1 −6 | 1.5572 | 59.29 | 4 | 451.9 | 9.7 | 56.6 | 9.0 |
| 0 1 8 | 1.5569 | 59.31 | 4 | 52.1 | 0.1 | 31.9 | 2.8 |
| 6 0 −2 | 1.5504 | 59.58 | 2 | 356.3 | 3.0 | 71.3 | 7.1 |
| 2 2 −6 | 1.5439 | 59.86 | 4 | 222.0 | 2.3 | 52.1 | 7.5 |
| 1 3 −2 | 1.5256 | 60.65 | 4 | 158.7 | 1.1 | 0.3 | 0.0 |
| 6 0 2 | 1.5187 | 60.96 | 2 | 320.6 | 2.3 | 68.5 | 6.3 |
| 4 2 −4 | 1.5155 | 61.10 | 4 | 166.9 | 1.2 | 44.1 | 5.2 |
| 2 2 6 | 1.5126 | 61.23 | 4 | 279.3 | 3.4 | 63.8 | 10.9 |
| 2 1 −8 | 1.4982 | 61.88 | 4 | 497.2 | 10.7 | 75.0 | 14.8 |
| 6 1 −1 | 1.4953 | 62.01 | 4 | 100.6 | 0.4 | 21.5 | 1.2 |
| 4 1 6 | 1.4949 | 62.03 | 4 | 460.3 | 9.1 | 61.4 | 9.9 |
| 3 0 −8 | 1.4885 | 62.33 | 2 | 102.6 | 0.2 | 36.6 | 1.7 |
| 6 1 1 | 1.4809 | 62.69 | 4 | 169.5 | 1.2 | 34.0 | 3.0 |
| 4 2 4 | 1.4764 | 62.90 | 4 | 248.3 | 2.6 | 65.3 | 11.0 |
| 6 1 −2 | 1.4742 | 63.00 | 4 | 402.7 | 6.7 | 71.5 | 13.1 |
| 2 3 −2 | 1.4718 | 63.12 | 4 | 265.9 | 2.9 | 27.8 | 2.0 |
| 5 0 −6 | 1.4676 | 63.32 | 2 | 175.0 | 0.6 | 44.1 | 2.5 |
| 2 3 2 | 1.4625 | 63.56 | 4 | 283.0 | 3.3 | 35.1 | 3.1 |
| 2 1 8 | 1.4603 | 63.67 | 4 | 334.4 | 4.5 | 48.0 | 5.8 |
| 5 2 −2 | 1.4569 | 63.84 | 4 | 313.0 | 4.0 | 34.6 | 3.0 |
| 6 0 −4 | 1.4489 | 64.23 | 2 | 270.0 | 1.5 | 47.0 | 2.8 |
| 6 1 2 | 1.4469 | 64.33 | 4 | 306.6 | 3.7 | 41.6 | 4.3 |
| 4 2 −5 | 1.4370 | 64.83 | 4 | 123.7 | 0.6 | 24.4 | 1.5 |
| 4 1 −7 | 1.4370 | 64.83 | 4 | 167.6 | 1.1 | 16.6 | 0.7 |
| 5 1 5 | 1.4354 | 64.91 | 4 | 203.7 | 1.6 | 35.8 | 3.2 |
| 5 2 2 | 1.4348 | 64.94 | 4 | 329.9 | 4.2 | 45.9 | 5.2 |
| 3 0 8 | 1.4337 | 65.00 | 2 | 236.5 | 1.1 | 49.2 | 3.0 |
| 0 3 4 | 1.4300 | 65.19 | 4 | 517.0 | 10.3 | 88.6 | 19.2 |
| 5 2 −3 | 1.4196 | 65.73 | 4 | 168.7 | 1.1 | 19.5 | 0.9 |
| 1 3 −4 | 1.4181 | 65.80 | 4 | 372.4 | 5.2 | 70.0 | 11.8 |
| 3 3 0 | 1.4180 | 65.81 | 4 | 584.2 | 12.9 | 109.4 | 28.8 |
| 3 3 −1 | 1.4129 | 66.07 | 4 | 154.4 | 0.9 | 28.7 | 2.0 |
| 1 3 4 | 1.4098 | 66.24 | 4 | 431.7 | 6.9 | 83.9 | 16.8 |
| 5 1 −6 | 1.4025 | 66.63 | 4 | 288.2 | 3.1 | 57.9 | 7.9 |
| 0 1 9 | 1.3997 | 66.78 | 4 | 194.8 | 1.4 | 33.8 | 2.7 |
| 6 0 4 | 1.3983 | 66.85 | 2 | 271.2 | 1.3 | 45.2 | 2.4 |
| 3 3 −2 | 1.3921 | 67.19 | 4 | 230.6 | 1.9 | 49.2 | 5.7 |
| 5 2 3 | 1.3892 | 67.35 | 4 | 100.8 | 0.4 | 25.0 | 1.5 |
| 6 1 −4 | 1.3862 | 67.52 | 4 | 158.3 | 0.9 | 28.6 | 1.9 |
| 3 3 2 | 1.3804 | 67.84 | 4 | 239.4 | 2.0 | 52.9 | 6.5 |
| 4 2 −6 | 1.3550 | 69.29 | 4 | 221.1 | 1.7 | 26.0 | 1.5 |
| 0 2 8 | 1.3547 | 69.31 | 4 | 74.6 | 0.2 | 28.5 | 1.8 |
| 3 0 −9 | 1.3520 | 69.46 | 2 | 192.9 | 0.6 | 39.4 | 1.7 |
| 1 2 −8 | 1.3482 | 69.69 | 4 | 419.8 | 5.9 | 76.8 | 13.2 |
| 5 1 6 | 1.3456 | 69.85 | 4 | 241.3 | 1.9 | 53.8 | 6.4 |

## Ordering F1-50

DFT's static cell, in P1, has a = 9.511, b = 10.579 and c = 13.895 Å, with α = 84.1°, β = 70.2° and γ = 63.4°. The thermal strain comes from the learned potential's phonons in twelve strained cells. To first order it is the elastic compliance times Σ E·γ/V, where E is a mode's energy with its zero-point part, γ its Grüneisen tensor and V the volume. At 300 K that gives 0.56%, 0.27% and 0.72% along a, b and c. The cell then has a = 9.565, b = 10.607 and c = 13.995 Å, with α = 83.9°, β = 70.2° and γ = 63.3°, which is 1.5% larger in volume. The fractional coordinates are left as DFT's.

### Thermal motion

An atom of mass m has U = Σ E·e·e*/(m·ω²), averaged over the mesh's wave vectors and summed over the branches, where E is a mode's energy with its zero-point part and e the atom's part of its eigenvector. These come from the learned potential's harmonic phonons, on a mesh of 8×8×6. A finite mesh misses a little of the longest waves' motion. At 300 K the distinct sites have the following, in Å², with B = 8π²U for the mean.

| Element and Wyckoff letter | x | y | z | Least U | Middle | Greatest | Mean U | B |
| --- | --- | --- | --- | --- | --- | --- | --- | --- |
| Tm a | 0.4901 | 0.9484 | 0.3229 | 0.0085 | 0.0088 | 0.0194 | 0.0122 | 0.97 |
| Tm a | 0.7302 | 0.8071 | 0.4787 | 0.0077 | 0.0101 | 0.0133 | 0.0104 | 0.82 |
| Tm a | 0.9073 | 0.7084 | 0.2254 | 0.0081 | 0.0112 | 0.0125 | 0.0106 | 0.84 |
| Tm a | 0.7956 | 0.5660 | 0.0838 | 0.0098 | 0.0102 | 0.0180 | 0.0126 | 1.00 |
| Ce a | 0.6952 | 0.4197 | 0.8985 | 0.0103 | 0.0113 | 0.0202 | 0.0139 | 1.10 |
| Ce a | 0.5902 | 0.3069 | 0.7851 | 0.0087 | 0.0106 | 0.0119 | 0.0104 | 0.82 |
| Tm a | 0.4837 | 0.7964 | 0.9807 | 0.0083 | 0.0106 | 0.0120 | 0.0103 | 0.81 |
| Tm a | 0.0147 | 0.0623 | 0.6711 | 0.0081 | 0.0093 | 0.0212 | 0.0129 | 1.02 |
| Ga a | 0.8766 | 0.0943 | 0.8996 | 0.0093 | 0.0102 | 0.0169 | 0.0121 | 0.96 |
| Ga a | 0.8773 | 0.3632 | 0.6390 | 0.0092 | 0.0106 | 0.0138 | 0.0112 | 0.88 |
| Ga a | 0.6301 | 0.8884 | 0.0999 | 0.0096 | 0.0105 | 0.0160 | 0.0121 | 0.95 |
| Ga a | 0.6229 | 0.6492 | 0.3567 | 0.0082 | 0.0093 | 0.0174 | 0.0117 | 0.92 |
| Ce a | 0.9438 | 0.4310 | 0.4037 | 0.0106 | 0.0118 | 0.0177 | 0.0134 | 1.06 |
| Tm a | 0.7688 | 0.1905 | 0.5227 | 0.0077 | 0.0098 | 0.0135 | 0.0103 | 0.81 |
| Ce a | 0.8195 | 0.3301 | 0.2870 | 0.0093 | 0.0115 | 0.0122 | 0.0110 | 0.87 |
| Tm a | 0.2506 | 0.0760 | 0.1625 | 0.0089 | 0.0094 | 0.0207 | 0.0130 | 1.02 |
| Tm a | 0.2398 | 0.9327 | 0.8408 | 0.0088 | 0.0092 | 0.0229 | 0.0136 | 1.08 |
| Ce a | 0.6831 | 0.6868 | 0.7186 | 0.0089 | 0.0104 | 0.0143 | 0.0112 | 0.88 |
| Tm a | 0.0099 | 0.2053 | 0.0219 | 0.0089 | 0.0117 | 0.0122 | 0.0109 | 0.86 |
| Tm a | 0.5592 | 0.5549 | 0.5808 | 0.0105 | 0.0126 | 0.0201 | 0.0144 | 1.14 |
| Ga a | 0.3752 | 0.6291 | 0.8554 | 0.0090 | 0.0101 | 0.0187 | 0.0126 | 1.00 |
| Ga a | 0.3799 | 0.8821 | 0.6102 | 0.0088 | 0.0117 | 0.0183 | 0.0129 | 1.02 |
| Ga a | 0.1090 | 0.3885 | 0.1452 | 0.0098 | 0.0104 | 0.0134 | 0.0112 | 0.88 |
| Ga a | 0.1266 | 0.1015 | 0.3936 | 0.0092 | 0.0107 | 0.0182 | 0.0127 | 1.00 |
| Tm a | 0.9941 | 0.9325 | 0.3284 | 0.0085 | 0.0091 | 0.0243 | 0.0140 | 1.10 |
| Tm a | 0.2349 | 0.8074 | 0.4783 | 0.0075 | 0.0098 | 0.0135 | 0.0103 | 0.81 |
| Tm a | 0.4067 | 0.7107 | 0.2273 | 0.0080 | 0.0113 | 0.0120 | 0.0104 | 0.82 |
| Tm a | 0.3026 | 0.5663 | 0.0837 | 0.0093 | 0.0106 | 0.0203 | 0.0134 | 1.06 |
| Tm a | 0.2040 | 0.4300 | 0.9207 | 0.0098 | 0.0105 | 0.0181 | 0.0128 | 1.01 |
| Tm a | 0.0892 | 0.2993 | 0.7749 | 0.0082 | 0.0116 | 0.0132 | 0.0110 | 0.87 |
| Tm a | 0.9883 | 0.7945 | 0.9797 | 0.0080 | 0.0099 | 0.0116 | 0.0098 | 0.78 |
| Tm a | 0.5025 | 0.0630 | 0.6745 | 0.0085 | 0.0093 | 0.0226 | 0.0135 | 1.06 |
| Ga a | 0.3716 | 0.1085 | 0.9009 | 0.0089 | 0.0110 | 0.0170 | 0.0123 | 0.97 |
| Ga a | 0.3735 | 0.3635 | 0.6429 | 0.0092 | 0.0105 | 0.0186 | 0.0128 | 1.01 |
| Ga a | 0.1295 | 0.8865 | 0.1033 | 0.0091 | 0.0112 | 0.0189 | 0.0131 | 1.03 |
| Ga a | 0.1328 | 0.6304 | 0.3532 | 0.0098 | 0.0107 | 0.0174 | 0.0126 | 1.00 |
| Ce a | 0.4723 | 0.4313 | 0.4016 | 0.0104 | 0.0122 | 0.0220 | 0.0149 | 1.17 |
| Tm a | 0.2693 | 0.1948 | 0.5211 | 0.0077 | 0.0121 | 0.0131 | 0.0109 | 0.86 |
| Tm a | 0.3339 | 0.3096 | 0.2702 | 0.0085 | 0.0115 | 0.0122 | 0.0107 | 0.85 |
| Tm a | 0.7611 | 0.0745 | 0.1628 | 0.0088 | 0.0093 | 0.0202 | 0.0128 | 1.01 |
| Tm a | 0.7384 | 0.9248 | 0.8420 | 0.0089 | 0.0090 | 0.0201 | 0.0127 | 1.00 |
| Ce a | 0.1607 | 0.6856 | 0.7177 | 0.0084 | 0.0101 | 0.0131 | 0.0105 | 0.83 |
| Tm a | 0.5157 | 0.1974 | 0.0245 | 0.0081 | 0.0103 | 0.0127 | 0.0104 | 0.82 |
| Ce a | 0.0403 | 0.5721 | 0.5975 | 0.0111 | 0.0134 | 0.0240 | 0.0162 | 1.28 |
| Ga a | 0.8909 | 0.6103 | 0.8627 | 0.0102 | 0.0105 | 0.0142 | 0.0116 | 0.92 |
| Ga a | 0.8700 | 0.9010 | 0.6102 | 0.0095 | 0.0101 | 0.0165 | 0.0120 | 0.95 |
| Ga a | 0.6090 | 0.3853 | 0.1438 | 0.0096 | 0.0105 | 0.0136 | 0.0112 | 0.89 |
| Ga a | 0.6293 | 0.1017 | 0.3943 | 0.0090 | 0.0109 | 0.0180 | 0.0127 | 1.00 |

| T (K) | Mean U of Tm | Mean U of Ce | Mean U of Ga |
| --- | --- | --- | --- |
| 0 | 0.0014 | 0.0017 | 0.0022 |
| 100 | 0.0041 | 0.0045 | 0.0045 |
| 200 | 0.0080 | 0.0085 | 0.0083 |
| 300 | 0.0118 | 0.0127 | 0.0122 |
| 400 | 0.0157 | 0.0169 | 0.0161 |
| 600 | 0.0235 | 0.0252 | 0.0241 |
| 900 | 0.0353 | 0.0378 | 0.0360 |

### The strongest X-ray line, worked through

For 4 2 2, d = 2.3911 Å, so 2θ = 37.59° and sin θ/λ = 0.2091 per Å. Each element's sum is over its atoms in the calculated cell of 48, and holds their phases and thermal factors.

| Element | f (electrons) | Sum, real part | Imaginary part |
| --- | --- | --- | --- |
| Tm | 57.67 | −23.050 | −0.166 |
| Ce | 45.66 | −7.304 | 0.178 |
| Ga | 24.60 | −15.446 | −0.034 |

Adding f times each sum gives |F| = 2042.6 electrons. The line's strength is |F|² times the number of equivalent reflections, 2, times the Lorentz and polarisation factor (1 + cos²2θ)/(sin²θ·cos θ) = 16.6. Neutrons have the same form without the factor 1 + cos²2θ.

### Lines

From 2θ = 3.1° to 70°, 165 distinct reflections reach 1% of the strongest for X-rays or for neutrons. These are the 150 strongest. Reflections that overlap are listed apart.

| h k l | d (Å) | 2θ (°) | Equivalents | X-ray F (electrons) | X-ray strength (strongest = 100) | Neutron F (fm) | Neutron strength (strongest = 100) |
| --- | --- | --- | --- | --- | --- | --- | --- |
| 0 0 1 | 13.1449 | 6.72 | 2 | 55.3 | 2.6 | 9.2 | 2.5 |
| 0 1 0 | 9.4658 | 9.34 | 2 | 68.8 | 2.0 | 15.8 | 3.8 |
| 2 0 1 | 4.2727 | 20.77 | 2 | 226.1 | 4.3 | 21.9 | 1.5 |
| 2 2 1 | 4.2641 | 20.81 | 2 | 206.4 | 3.6 | 24.1 | 1.8 |
| 0 2 −2 | 3.9427 | 22.53 | 2 | 309.6 | 6.9 | 32.5 | 2.9 |
| 0 2 2 | 3.7463 | 23.73 | 2 | 474.8 | 14.5 | 13.1 | 0.4 |
| 2 2 −1 | 3.6215 | 24.56 | 2 | 411.0 | 10.1 | 3.2 | 0.0 |
| 2 0 3 | 3.6188 | 24.58 | 2 | 428.6 | 11.0 | 6.3 | 0.1 |
| 2 0 −1 | 3.5469 | 25.09 | 2 | 269.0 | 4.1 | 22.4 | 1.1 |
| 2 2 3 | 3.5345 | 25.18 | 2 | 240.9 | 3.3 | 25.8 | 1.5 |
| 0 0 4 | 3.2862 | 27.11 | 2 | 118.9 | 0.7 | 70.3 | 9.4 |
| 2 −1 3 | 3.0429 | 29.33 | 2 | 687.6 | 19.4 | 56.0 | 5.1 |
| 2 3 −1 | 3.0414 | 29.34 | 2 | 723.9 | 21.5 | 60.5 | 6.0 |
| −2 1 1 | 2.9541 | 30.23 | 2 | 784.6 | 23.7 | 79.8 | 9.9 |
| 2 3 3 | 2.9441 | 30.33 | 2 | 770.2 | 22.7 | 77.3 | 9.2 |
| 0 3 −2 | 2.9062 | 30.74 | 2 | 917.6 | 31.3 | 118.7 | 21.1 |
| 0 3 2 | 2.7865 | 32.10 | 2 | 865.0 | 25.3 | 103.6 | 14.9 |
| 0 2 −4 | 2.7701 | 32.29 | 2 | 983.0 | 32.3 | 120.7 | 19.9 |
| 2 1 −3 | 2.7117 | 33.01 | 2 | 1378.6 | 60.5 | 189.9 | 47.4 |
| 2 1 5 | 2.7051 | 33.09 | 2 | 1387.2 | 60.9 | 192.1 | 48.2 |
| 2 2 −3 | 2.6371 | 33.97 | 2 | 1028.1 | 31.6 | 153.3 | 29.3 |
| 2 −2 1 | 2.6367 | 33.97 | 2 | 1578.4 | 74.5 | 236.2 | 69.5 |
| 0 2 4 | 2.6337 | 34.01 | 2 | 789.6 | 18.6 | 96.3 | 11.5 |
| 2 0 5 | 2.6330 | 34.02 | 2 | 999.4 | 29.8 | 150.4 | 28.1 |
| 2 4 1 | 2.6306 | 34.05 | 2 | 1572.6 | 73.6 | 236.7 | 69.5 |
| 2 0 −3 | 2.5777 | 34.77 | 2 | 1154.6 | 37.9 | 180.6 | 38.9 |
| 2 2 5 | 2.5701 | 34.88 | 2 | 1149.1 | 37.3 | 179.0 | 38.0 |
| 2 −2 3 | 2.4848 | 36.12 | 2 | 639.9 | 10.7 | 109.3 | 13.3 |
| 2 4 −1 | 2.4823 | 36.16 | 2 | 602.2 | 9.5 | 105.0 | 12.2 |
| −2 2 1 | 2.4111 | 37.26 | 2 | 655.8 | 10.5 | 117.4 | 14.5 |
| 2 4 3 | 2.4041 | 37.37 | 2 | 651.7 | 10.3 | 116.4 | 14.2 |
| 4 2 2 | 2.3911 | 37.59 | 2 | 2042.6 | 100.0 | 310.9 | 100.0 |
| 0 4 0 | 2.3664 | 37.99 | 2 | 273.9 | 1.8 | 92.4 | 8.7 |
| 0 3 −4 | 2.3398 | 38.44 | 2 | 1122.2 | 28.7 | 171.5 | 29.2 |
| 0 4 −2 | 2.2657 | 39.75 | 2 | 442.2 | 4.1 | 41.1 | 1.6 |
| 0 3 4 | 2.2171 | 40.66 | 2 | 883.7 | 15.7 | 120.5 | 13.0 |
| 0 4 2 | 2.1893 | 41.20 | 2 | 349.4 | 2.4 | 30.4 | 0.8 |
| 0 1 −6 | 2.1601 | 41.78 | 2 | 660.7 | 8.3 | 47.4 | 1.9 |
| 2 −3 1 | 2.1231 | 42.55 | 2 | 194.1 | 0.7 | 47.1 | 1.8 |
| 2 5 1 | 2.1189 | 42.64 | 2 | 192.9 | 0.7 | 45.7 | 1.7 |
| 0 1 6 | 2.1096 | 42.83 | 2 | 647.8 | 7.5 | 50.7 | 2.1 |
| 2 4 −3 | 2.1017 | 43.00 | 2 | 243.3 | 1.1 | 72.2 | 4.2 |
| 2 −2 5 | 2.1017 | 43.00 | 2 | 238.6 | 1.0 | 70.6 | 4.1 |
| 2 −3 3 | 2.0487 | 44.17 | 2 | 399.1 | 2.7 | 57.1 | 2.5 |
| 2 5 −1 | 2.0464 | 44.22 | 2 | 405.6 | 2.7 | 58.6 | 2.7 |
| 0 2 −6 | 2.0303 | 44.59 | 2 | 499.1 | 4.1 | 104.6 | 8.3 |
| 4 0 0 | 2.0188 | 44.86 | 2 | 374.7 | 2.3 | 16.6 | 0.2 |
| −2 2 3 | 2.0142 | 44.97 | 2 | 358.3 | 2.1 | 90.8 | 6.2 |
| 4 4 4 | 2.0124 | 45.01 | 2 | 438.0 | 3.1 | 11.8 | 0.1 |
| 2 4 5 | 2.0088 | 45.10 | 2 | 377.1 | 2.3 | 93.2 | 6.5 |
| −2 3 1 | 1.9930 | 45.47 | 2 | 340.3 | 1.8 | 43.6 | 1.4 |
| 2 5 3 | 1.9882 | 45.59 | 2 | 341.6 | 1.8 | 43.3 | 1.4 |
| 0 4 −4 | 1.9713 | 46.00 | 2 | 398.9 | 2.4 | 91.5 | 6.1 |
| 0 2 6 | 1.9486 | 46.57 | 2 | 649.3 | 6.3 | 134.7 | 12.8 |
| 4 2 −2 | 1.9359 | 46.89 | 2 | 72.8 | 0.1 | 66.6 | 3.1 |
| 4 2 6 | 1.9310 | 47.02 | 2 | 121.8 | 0.2 | 69.3 | 3.4 |
| 0 4 4 | 1.8731 | 48.57 | 2 | 577.5 | 4.5 | 138.5 | 12.6 |
| 2 3 −5 | 1.8697 | 48.66 | 2 | 57.0 | 0.0 | 55.5 | 2.0 |
| 2 −1 7 | 1.8679 | 48.71 | 2 | 64.6 | 0.1 | 57.2 | 2.1 |
| 4 −1 4 | 1.8475 | 49.28 | 2 | 760.2 | 7.5 | 113.6 | 8.3 |
| 0 5 −2 | 1.8458 | 49.33 | 2 | 751.5 | 7.4 | 69.5 | 3.1 |
| 4 5 0 | 1.8454 | 49.34 | 2 | 759.2 | 7.5 | 111.3 | 8.0 |
| 2 −3 5 | 1.8229 | 49.99 | 2 | 84.3 | 0.1 | 52.5 | 1.7 |
| 2 5 −3 | 1.8222 | 50.01 | 2 | 108.1 | 0.1 | 54.2 | 1.8 |
| 4 −1 0 | 1.8176 | 50.15 | 2 | 743.7 | 6.9 | 99.0 | 6.1 |
| 4 5 4 | 1.8116 | 50.33 | 2 | 740.7 | 6.8 | 100.4 | 6.3 |
| 4 4 −2 | 1.8107 | 50.35 | 2 | 829.1 | 8.5 | 116.1 | 8.4 |
| 4 0 6 | 1.8094 | 50.39 | 2 | 835.6 | 8.7 | 115.1 | 8.2 |
| 0 5 2 | 1.7937 | 50.87 | 2 | 822.2 | 8.2 | 110.0 | 7.4 |
| 4 0 −2 | 1.7735 | 51.49 | 2 | 685.8 | 5.6 | 93.0 | 5.2 |
| 4 4 6 | 1.7673 | 51.68 | 2 | 640.8 | 4.8 | 89.3 | 4.7 |
| 2 −4 1 | 1.7618 | 51.86 | 2 | 555.6 | 3.6 | 43.3 | 1.1 |
| 2 6 1 | 1.7587 | 51.95 | 2 | 550.9 | 3.5 | 43.1 | 1.1 |
| 4 −2 2 | 1.6841 | 54.44 | 2 | 201.7 | 0.4 | 85.4 | 4.0 |
| 0 5 −4 | 1.6800 | 54.58 | 2 | 378.1 | 1.5 | 29.5 | 0.5 |
| 4 6 2 | 1.6799 | 54.59 | 2 | 259.3 | 0.7 | 92.7 | 4.7 |
| 4 5 −2 | 1.6724 | 54.85 | 2 | 958.6 | 9.4 | 163.8 | 14.5 |
| 4 −1 6 | 1.6723 | 54.85 | 2 | 967.1 | 9.6 | 165.4 | 14.8 |
| 0 4 −6 | 1.6526 | 55.56 | 2 | 535.2 | 2.8 | 64.3 | 2.2 |
| −2 2 5 | 1.6501 | 55.66 | 2 | 419.2 | 1.7 | 26.9 | 0.4 |
| 2 4 7 | 1.6464 | 55.79 | 2 | 450.8 | 2.0 | 31.8 | 0.5 |
| 4 6 0 | 1.6434 | 55.90 | 2 | 384.8 | 1.5 | 38.9 | 0.8 |
| 0 0 8 | 1.6431 | 55.91 | 2 | 166.0 | 0.3 | 57.2 | 1.7 |
| 0 1 −8 | 1.6338 | 56.26 | 2 | 960.7 | 8.9 | 162.1 | 13.6 |
| −4 1 2 | 1.6287 | 56.45 | 2 | 760.0 | 5.5 | 114.8 | 6.8 |
| 4 5 6 | 1.6229 | 56.67 | 2 | 744.3 | 5.3 | 115.1 | 6.8 |
| 4 3 −4 | 1.6045 | 57.38 | 2 | 578.5 | 3.1 | 45.9 | 1.1 |
| 0 1 8 | 1.6044 | 57.39 | 2 | 1064.2 | 10.5 | 179.2 | 16.1 |
| 0 5 4 | 1.6035 | 57.42 | 2 | 592.6 | 3.2 | 80.6 | 3.3 |
| 4 1 8 | 1.6013 | 57.51 | 2 | 562.0 | 2.9 | 43.9 | 1.0 |
| 4 1 −4 | 1.5844 | 58.18 | 2 | 580.9 | 3.0 | 51.8 | 1.3 |
| 4 3 8 | 1.5795 | 58.38 | 2 | 527.1 | 2.5 | 43.2 | 0.9 |
| 0 6 0 | 1.5776 | 58.45 | 2 | 365.1 | 1.2 | 69.1 | 2.3 |
| 0 4 6 | 1.5662 | 58.92 | 2 | 556.9 | 2.7 | 66.9 | 2.2 |
| 2 5 −5 | 1.5621 | 59.09 | 2 | 988.8 | 8.4 | 123.1 | 7.3 |
| 2 −3 7 | 1.5619 | 59.10 | 2 | 971.0 | 8.1 | 121.6 | 7.1 |
| 2 1 −7 | 1.5552 | 59.38 | 2 | 151.7 | 0.2 | 69.9 | 2.3 |
| 0 6 −2 | 1.5531 | 59.47 | 2 | 731.3 | 4.6 | 148.2 | 10.4 |
| 2 1 9 | 1.5527 | 59.49 | 2 | 156.5 | 0.2 | 69.9 | 2.3 |
| 4 4 −4 | 1.5487 | 59.66 | 2 | 441.3 | 1.6 | 102.7 | 5.0 |
| 4 0 8 | 1.5466 | 59.74 | 2 | 432.0 | 1.6 | 100.1 | 4.7 |
| 4 −2 6 | 1.5214 | 60.84 | 2 | 320.8 | 0.8 | 84.4 | 3.3 |
| 4 6 −2 | 1.5207 | 60.87 | 2 | 342.8 | 1.0 | 89.2 | 3.7 |
| 0 6 2 | 1.5156 | 61.09 | 2 | 711.1 | 4.1 | 152.8 | 10.7 |
| 4 0 −4 | 1.5130 | 61.21 | 2 | 560.4 | 2.5 | 130.0 | 7.7 |
| 4 4 8 | 1.5080 | 61.43 | 2 | 556.0 | 2.4 | 128.5 | 7.5 |
| 2 3 −7 | 1.5000 | 61.80 | 2 | 1013.9 | 8.0 | 152.3 | 10.4 |
| 2 −1 9 | 1.4984 | 61.87 | 2 | 1025.4 | 8.2 | 153.0 | 10.5 |
| 0 3 −8 | 1.4906 | 62.23 | 2 | 269.5 | 0.6 | 83.6 | 3.1 |
| −2 3 5 | 1.4899 | 62.26 | 2 | 939.9 | 6.8 | 128.1 | 7.3 |
| 2 5 7 | 1.4868 | 62.41 | 2 | 906.2 | 6.3 | 123.6 | 6.8 |
| 6 1 5 | 1.4781 | 62.82 | 2 | 494.9 | 1.8 | 48.0 | 1.0 |
| 2 −5 3 | 1.4780 | 62.82 | 2 | 878.0 | 5.8 | 156.7 | 10.8 |
| 6 5 1 | 1.4776 | 62.84 | 2 | 565.9 | 2.4 | 59.5 | 1.6 |
| −4 2 2 | 1.4771 | 62.87 | 2 | 499.4 | 1.9 | 133.4 | 7.8 |
| 2 7 −1 | 1.4764 | 62.90 | 2 | 866.9 | 5.7 | 154.4 | 10.4 |
| 0 5 −6 | 1.4722 | 63.10 | 2 | 374.5 | 1.0 | 97.8 | 4.2 |
| 4 6 6 | 1.4721 | 63.10 | 2 | 516.4 | 2.0 | 135.2 | 8.0 |
| 6 1 1 | 1.4687 | 63.27 | 2 | 563.1 | 2.4 | 72.6 | 2.3 |
| 6 5 5 | 1.4650 | 63.45 | 2 | 535.7 | 2.1 | 66.0 | 1.9 |
| 4 −3 4 | 1.4623 | 63.57 | 2 | 640.6 | 3.0 | 64.2 | 1.8 |
| 4 7 0 | 1.4599 | 63.69 | 2 | 672.9 | 3.3 | 68.8 | 2.0 |
| −2 1 7 | 1.4560 | 63.88 | 2 | 685.8 | 3.4 | 98.8 | 4.2 |
| 2 3 9 | 1.4532 | 64.02 | 2 | 661.7 | 3.2 | 96.5 | 4.0 |
| 0 6 −4 | 1.4531 | 64.03 | 2 | 555.5 | 2.2 | 93.1 | 3.7 |
| −2 5 1 | 1.4461 | 64.37 | 2 | 680.5 | 3.3 | 90.9 | 3.5 |
| 2 7 3 | 1.4436 | 64.50 | 2 | 674.1 | 3.2 | 91.5 | 3.5 |
| 4 −3 0 | 1.4370 | 64.83 | 2 | 724.7 | 3.7 | 106.9 | 4.8 |
| 6 3 −1 | 1.4357 | 64.89 | 2 | 1001.7 | 7.0 | 171.6 | 12.3 |
| 6 3 7 | 1.4328 | 65.05 | 2 | 1025.0 | 7.3 | 178.0 | 13.2 |
| 4 7 4 | 1.4327 | 65.05 | 2 | 686.8 | 3.3 | 100.9 | 4.2 |
| 0 3 8 | 1.4262 | 65.38 | 2 | 452.2 | 1.4 | 96.0 | 3.8 |
| 6 0 3 | 1.4242 | 65.48 | 2 | 1160.9 | 9.3 | 216.0 | 19.3 |
| 6 4 −1 | 1.4240 | 65.50 | 2 | 755.2 | 3.9 | 140.9 | 8.2 |
| 6 2 7 | 1.4221 | 65.60 | 2 | 694.0 | 3.3 | 133.0 | 7.3 |
| 6 6 3 | 1.4214 | 65.63 | 2 | 1149.6 | 9.1 | 217.4 | 19.5 |
| 6 2 −1 | 1.4150 | 65.96 | 2 | 867.6 | 5.1 | 168.8 | 11.7 |
| 6 4 7 | 1.4113 | 66.16 | 2 | 852.4 | 4.9 | 164.1 | 11.0 |
| 2 −4 7 | 1.4071 | 66.38 | 2 | 583.1 | 2.3 | 111.8 | 5.1 |
| 2 6 −5 | 1.4069 | 66.39 | 2 | 576.0 | 2.2 | 111.7 | 5.1 |
| 6 0 5 | 1.3983 | 66.85 | 2 | 502.6 | 1.7 | 104.8 | 4.4 |
| 6 6 1 | 1.3970 | 66.93 | 2 | 425.7 | 1.2 | 93.7 | 3.5 |
| 0 6 4 | 1.3933 | 67.13 | 2 | 591.5 | 2.3 | 100.2 | 4.0 |
| 2 −5 5 | 1.3908 | 67.27 | 2 | 373.7 | 0.9 | 71.1 | 2.0 |
| 2 7 −3 | 1.3899 | 67.31 | 2 | 392.1 | 1.0 | 74.1 | 2.2 |
| 6 0 1 | 1.3857 | 67.55 | 2 | 482.5 | 1.5 | 108.5 | 4.7 |
| 6 6 5 | 1.3817 | 67.77 | 2 | 477.1 | 1.5 | 106.0 | 4.4 |
| 4 −2 8 | 1.3594 | 69.04 | 2 | 480.2 | 1.4 | 63.3 | 1.5 |
| 4 3 −6 | 1.3504 | 69.56 | 2 | 849.3 | 4.4 | 155.7 | 9.2 |
| 4 1 10 | 1.3476 | 69.73 | 2 | 827.4 | 4.1 | 154.6 | 9.1 |

## Limits

As a test, six supercells were drawn from the harmonic phonons' own distribution of displacements, with zero-point motion. This is the rms force that the harmonic constants miss in them, as a share of the whole, at the first of 100, 300 and 600 K where it passes 40%. The test's supercell is smaller than the phonons', and has harmonic constants of its own. A large share need not shift an element's mean frequency much.

| T (K) | All atoms of ordering F1-1 | Ga | Ce | Tm |
| --- | --- | --- | --- | --- |
| 600 | 34% | 34% | 45% | 30% |

| T (K) | All atoms of ordering F1-50 | Tm | Ce | Ga |
| --- | --- | --- | --- | --- |
| 600 | 33% | 31% | 40% | 33% |

Texture, absorption, anomalous scattering and diffuse scattering are left out. Each ordering is periodic, so lines that come only from its order would be weaker, broader or absent in a disordered sample. The neutron pattern is the nuclei's alone, with no magnetic lines. For Ce in ordering F1-1 45% of the rms force isn't harmonic at 600 K, so that element's motion is rough from there. For Ce in ordering F1-50 40% of the rms force isn't harmonic at 600 K, so that element's motion is rough from there.


DFT did not finish relaxing ordering F1-1, so its peaks' angles, and their shifts in the learned potential's cell, are for a cell
  that isn't at DFT's minimum.